# The electronic properties of each polymorph of Nb2V6SnO21

The nominal charges in Nb2V6SnO21 are Nb +5, V +5, Sn +2 and O -2. A search with a learned interatomic potential found its low states, of which a few were chosen to stand for the rest. The states were relaxed in DFT (VASP 6.6.1, r²SCAN+rVV10, PAW, a cutoff of 600 eV, no spin-orbit coupling and no U), keeping their symmetry. They were picked by the potential's energies, as the lowest states of the close polymorphs and of some unlike ones, with samples of the orderings, so some low states are left out. The relaxations used a coarser k-mesh than the final energies and bands. Spins started parallel, so other magnetic orders weren't tried here. A structure is given by its space group, its conventional cell in Å and degrees, and one atom of each site, with its Wyckoff position and fractional coordinates. Wave vectors and meshes refer to the primitive cell that was calculated, which isn't always the one printed. An atom's neighbours are those within 1.2 times the distance of its nearest, with each distance scaled by the two atoms' covalent radii, and any within the sum of those radii.

The states, with their space group (at a looser tolerance than in the listed structures), their energy in meV per atom above the lowest in DFT and in the learned potential, their volume in Å³/atom, and their r²SCAN+rVV10 gap in eV:
F1-1 (one ordering of polymorph F1), P-1: 0.0, 0.0, 10.80, 0.60, spin-polarised
F1-193 (an ordering of polymorph F1), P1: +1.5, +5.0, 10.71, 0.62, spin-polarised
F1-16 (an ordering of polymorph F1), P1: +1.9, +2.5, 10.82, 0.52, spin-polarised
F1-855 (an ordering of polymorph F1), P1: +5.1, +8.1, 10.72, 0.46, spin-polarised
S2389 (an ordered state), P1: +6.4, +24.6, 13.51, 0.56, spin-polarised
F1-SQS (a special quasirandom structure of polymorph F1), P1: +12.1, +17.0, 10.72, 0.54, spin-polarised
F2-1 (one ordering of polymorph F2), P-1: +21.5, +16.6, 14.22, 0.90, spin-polarised
S2585 (an ordered state), P-1: +24.3, +38.2, 12.53, 0.44, spin-polarised
F2-8 (an ordering of polymorph F2), P1: +26.3, +21.1, 14.20, 0.82, spin-polarised
F2-30 (an ordering of polymorph F2), P1: +26.8, +24.4, 14.29, 0.52, not fully relaxed, spin-polarised
DFT failed for 1 more state: 1 ran out of time.

The polymorphs in DFT, with the static energy of the lowest state calculated for each, in meV per atom above the lowest of all and then against the competing mixture:
F1: 0.0, +33.7
S2389: +6.4, +40.1
F2: +21.5, +55.2
S2585: +24.3, +58.0
Of the potential's leading polymorphs, F3, S2319 and S2300 have no DFT result.
In static DFT Nb2V6SnO21 lies 33.7 meV/atom above SnO2, V4O9 and NbVO5, which are DFT's lowest mixture of the solids that the potential put in a mixture at any temperature. With the potential's free energies shifted by DFT, the lowest polymorph with DFT and its free energy above the products in meV per atom are F1 at +37.9 at 100 K, S2389 at +36.5 at 300 K, S2389 at +34.2 at 450 K, S2389 at +32.1 at 600 K and S2389 at +27.8 at 900 K. On that basis, at 100, 300, 450, 600 and 900 K Nb2V6SnO21 is unstable, and would split into NbVO5, SnO2 and V4O9.

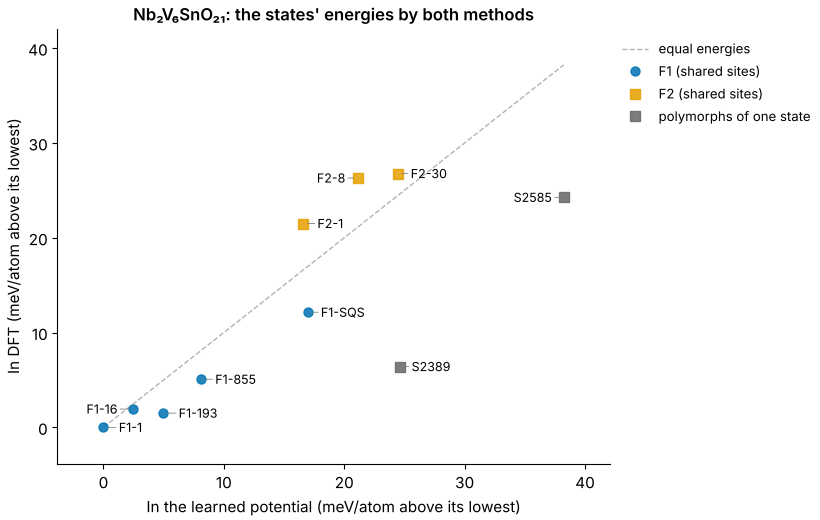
The static energies of the 10 states calculated in r²SCAN+rVV10 against the learned potential's, by polymorph. Both put F1-1 lowest. After a common shift the two differ by 7.3 meV/atom, as a root mean square.

## Each polymorph's properties

Each polymorph has its own properties, averaged over its own orderings and no others. An ordering's share is the potential's, for all the orderings that it stands for, times the Boltzmann factor of what DFT changes in the energy of its cell. Where one ordering's DFT energy is rough, its polymorph keeps the potential's shares, and DFT moves no weight. An error of 1 meV per atom in a large cell is several kT, so DFT's shares can fall on one ordering by chance, and the average under the potential's own shares follows in brackets. The spread is that over the orderings. The polymorphs' properties are for static structures, with no thermal expansion and no shift of the gap by vibrations.

Polymorph F1 at 100 K: F1-193 83%, F1-1 16%. That is 1.4 effective orderings, and DFT moved 84% of the weight.
volume: 10.72 Å³/atom, spread 0.04 (10.80)
r²SCAN+rVV10 gap: 0.614 eV, spread 0.007 (0.603)
r²SCAN+rVV10 direct gap: 0.638 eV, spread 0.012 (0.615)
net moment: 0.067 μB/atom
mean inverse hole mass: 0.15 per electron mass, spread 0.02 (0.18)
mean inverse electron mass: 0.19 per electron mass, spread 0.01 (0.16)

Polymorph F1 at 200 K: F1-193 95%, F1-1 4.2%, F1-16 1.3%. That is 1.1 effective orderings, and DFT moved 95% of the weight.
volume: 10.71 Å³/atom, spread 0.02 (10.80)
r²SCAN+rVV10 gap: 0.615 eV, spread 0.011 (0.599)
r²SCAN+rVV10 direct gap: 0.641 eV, spread 0.015 (0.610)
net moment: 0.067 μB/atom
mean inverse hole mass: 0.14 per electron mass, spread 0.01 (0.18)
mean inverse electron mass: 0.19 per electron mass, spread 0.01 (0.16)

Polymorph F1 at 1050 K: F1-193 61%, F1-855 34%, F1-16 5.1%. That is 2.1 effective orderings, and DFT moved 22% of the weight.
volume: 10.72 Å³/atom, spread 0.02 (10.74)
r²SCAN+rVV10 gap: 0.559 eV, spread 0.072 (0.544)
r²SCAN+rVV10 direct gap: 0.588 eV, spread 0.069 (0.567)
net moment: 0.067 μB/atom
mean inverse hole mass: 0.15 per electron mass, spread 0.02 (0.14)
mean inverse electron mass: 0.18 per electron mass, spread 0.02 (0.17)

Polymorph F1 at 1200 K: F1-193 54%, F1-855 41%, F1-16 4.8%. That is 2.2 effective orderings, and DFT moved 16% of the weight.
volume: 10.72 Å³/atom, spread 0.02 (10.73)
r²SCAN+rVV10 gap: 0.548 eV, spread 0.074 (0.537)
r²SCAN+rVV10 direct gap: 0.578 eV, spread 0.071 (0.562)
net moment: 0.067 μB/atom
mean inverse hole mass: 0.15 per electron mass, spread 0.02 (0.14)
mean inverse electron mass: 0.18 per electron mass, spread 0.02 (0.17)

Polymorph F1 at 1500 K: F1-855 53%, F1-193 43%, F1-16 4.0%. That is 2.1 effective orderings, and DFT moved 9.4% of the weight.
volume: 10.72 Å³/atom, spread 0.02 (10.73)
r²SCAN+rVV10 gap: 0.531 eV, spread 0.075 (0.524)
r²SCAN+rVV10 direct gap: 0.562 eV, spread 0.071 (0.552)
net moment: 0.067 μB/atom
mean inverse hole mass: 0.15 per electron mass, spread 0.02 (0.15)
mean inverse electron mass: 0.18 per electron mass, spread 0.02 (0.17)

Polymorph F1 at 1800 K: F1-855 62%, F1-193 35%, F1-16 3.4%. That is 2.0 effective orderings, and DFT moved 5.9% of the weight.
volume: 10.72 Å³/atom, spread 0.02 (10.72)
r²SCAN+rVV10 gap: 0.518 eV, spread 0.072 (0.513)
r²SCAN+rVV10 direct gap: 0.550 eV, spread 0.068 (0.543)
net moment: 0.067 μB/atom
mean inverse hole mass: 0.15 per electron mass, spread 0.02 (0.15)
mean inverse electron mass: 0.17 per electron mass, spread 0.02 (0.17)

Polymorph S2389, which is taken as one ordered structure:
volume: 13.51 Å³/atom
r²SCAN+rVV10 gap: 0.561 eV
r²SCAN+rVV10 direct gap: 0.612 eV
net moment: 0.067 μB/atom
mean inverse hole mass: 0.10 per electron mass
mean inverse electron mass: 0.52 per electron mass

Polymorph F2 at 100 K: F2-1 100%. That is 1.0 effective orderings, and the weights are the potential's.
volume: 14.22 Å³/atom
r²SCAN+rVV10 gap: 0.902 eV
r²SCAN+rVV10 direct gap: 0.911 eV
net moment: 0.067 μB/atom
mean inverse hole mass: 0.12 per electron mass
mean inverse electron mass: 0.03 per electron mass

Polymorph F2 at 200 K: F2-1 100%. That is 1.0 effective orderings, and the weights are the potential's.
volume: 14.22 Å³/atom, spread 0.00 (14.22)
r²SCAN+rVV10 gap: 0.902 eV, spread 0.001 (0.902)
r²SCAN+rVV10 direct gap: 0.911 eV, spread 0.001 (0.911)
net moment: 0.067 μB/atom
mean inverse hole mass: 0.12 per electron mass, spread 0.00 (0.12)
mean inverse electron mass: 0.03 per electron mass, spread 0.00 (0.03)

Polymorph F2 at 300 K: F2-1 100%. That is 1.0 effective orderings, and the weights are the potential's.
volume: 14.22 Å³/atom, spread 0.00 (14.22)
r²SCAN+rVV10 gap: 0.902 eV, spread 0.004 (0.902)
r²SCAN+rVV10 direct gap: 0.911 eV, spread 0.004 (0.911)
net moment: 0.067 μB/atom
mean inverse hole mass: 0.12 per electron mass, spread 0.00 (0.12)
mean inverse electron mass: 0.03 per electron mass, spread 0.00 (0.03)

Polymorph F2 at 450 K: F2-1 98%, F2-8 1.8%. That is 1.0 effective orderings, and the weights are the potential's.
volume: 14.22 Å³/atom, spread 0.00 (14.22)
r²SCAN+rVV10 gap: 0.900 eV, spread 0.013 (0.900)
r²SCAN+rVV10 direct gap: 0.909 eV, spread 0.014 (0.909)
net moment: 0.067 μB/atom
mean inverse hole mass: 0.11 per electron mass, spread 0.01 (0.11)
mean inverse electron mass: 0.03 per electron mass, spread 0.01 (0.03)

Polymorph F2 at 600 K: F2-1 94%, F2-8 6.0%. That is 1.1 effective orderings, and the weights are the potential's.
volume: 14.22 Å³/atom, spread 0.01 (14.22)
r²SCAN+rVV10 gap: 0.895 eV, spread 0.033 (0.895)
r²SCAN+rVV10 direct gap: 0.904 eV, spread 0.034 (0.904)
net moment: 0.067 μB/atom
mean inverse hole mass: 0.11 per electron mass, spread 0.02 (0.11)
mean inverse electron mass: 0.03 per electron mass, spread 0.02 (0.03)

Polymorph F2 at 750 K: F2-1 86%, F2-8 12%, F2-30 2.3%. That is 1.3 effective orderings, and the weights are the potential's.
volume: 14.22 Å³/atom, spread 0.01 (14.22)
r²SCAN+rVV10 gap: 0.883 eV, spread 0.063 (0.883)
r²SCAN+rVV10 direct gap: 0.891 eV, spread 0.064 (0.891)
net moment: 0.067 μB/atom
mean inverse hole mass: 0.11 per electron mass, spread 0.03 (0.11)
mean inverse electron mass: 0.04 per electron mass, spread 0.04 (0.04)

Polymorph F2 at 900 K: F2-1 75%, F2-8 18%, F2-30 6.6%. That is 1.7 effective orderings, and the weights are the potential's.
volume: 14.22 Å³/atom, spread 0.02 (14.22)
r²SCAN+rVV10 gap: 0.861 eV, spread 0.097 (0.861)
r²SCAN+rVV10 direct gap: 0.869 eV, spread 0.099 (0.869)
net moment: 0.067 μB/atom
mean inverse hole mass: 0.11 per electron mass, spread 0.03 (0.11)
mean inverse electron mass: 0.05 per electron mass, spread 0.07 (0.05)

Polymorph F2 at 1050 K: F2-1 63%, F2-8 24%, F2-30 13%. That is 2.1 effective orderings, and the weights are the potential's.
volume: 14.22 Å³/atom, spread 0.03 (14.22)
r²SCAN+rVV10 gap: 0.830 eV, spread 0.128 (0.830)
r²SCAN+rVV10 direct gap: 0.837 eV, spread 0.130 (0.837)
net moment: 0.067 μB/atom
mean inverse hole mass: 0.11 per electron mass, spread 0.04 (0.11)
mean inverse electron mass: 0.07 per electron mass, spread 0.09 (0.07)

Polymorph F2 at 1200 K: F2-1 51%, F2-8 26%, F2-30 22%. That is 2.6 effective orderings, and the weights are the potential's.
volume: 14.23 Å³/atom, spread 0.03 (14.23)
r²SCAN+rVV10 gap: 0.794 eV, spread 0.152 (0.794)
r²SCAN+rVV10 direct gap: 0.800 eV, spread 0.154 (0.800)
net moment: 0.067 μB/atom
mean inverse hole mass: 0.11 per electron mass, spread 0.05 (0.11)
mean inverse electron mass: 0.10 per electron mass, spread 0.11 (0.10)

Polymorph F2 at 1500 K: F2-30 41%, F2-1 32%, F2-8 26%. That is 2.9 effective orderings, and the weights are the potential's.
volume: 14.24 Å³/atom, spread 0.04 (14.24)
r²SCAN+rVV10 gap: 0.720 eV, spread 0.173 (0.720)
r²SCAN+rVV10 direct gap: 0.726 eV, spread 0.175 (0.726)
net moment: 0.067 μB/atom
mean inverse hole mass: 0.13 per electron mass, spread 0.06 (0.13)
mean inverse electron mass: 0.15 per electron mass, spread 0.13 (0.15)

Polymorph F2 at 1800 K: F2-30 58%, F2-8 22%, F2-1 20%. That is 2.4 effective orderings, and the weights are the potential's.
volume: 14.25 Å³/atom, spread 0.04 (14.25)
r²SCAN+rVV10 gap: 0.659 eV, spread 0.169 (0.659)
r²SCAN+rVV10 direct gap: 0.664 eV, spread 0.171 (0.664)
net moment: 0.067 μB/atom
mean inverse hole mass: 0.14 per electron mass, spread 0.06 (0.14)
mean inverse electron mass: 0.20 per electron mass, spread 0.13 (0.20)

Polymorph S2585, which is taken as one ordered structure:
volume: 12.53 Å³/atom
r²SCAN+rVV10 gap: 0.435 eV
r²SCAN+rVV10 direct gap: 0.455 eV
net moment: 0.067 μB/atom
mean inverse hole mass: 0.05 per electron mass
mean inverse electron mass: 0.51 per electron mass

The average r²SCAN+rVV10 gap of polymorph F2 at 300 K, as each ordering's share times its value:
F2-1: 0.9981 × 0.902 = 0.9003
F2-8: 0.0019 × 0.817 = 0.0016
The sum is 0.9019 over shares of 1.0000, which gives 0.902 eV.

The average r²SCAN+rVV10 gap of polymorph F2 at 900 K, as each ordering's share times its value:
F2-1: 0.7495 × 0.902 = 0.6760
F2-8: 0.1846 × 0.817 = 0.1507
F2-30: 0.0659 × 0.518 = 0.0341
The sum is 0.8609 over shares of 1.0000, which gives 0.861 eV.

The mean density of states of polymorph F2 at 300 K, per eV and atom, every 0.2 eV from -8 eV, with each ordering's valence top or Fermi level at 0:
0.00 0.00 0.00 0.00 0.08 0.53 0.65 0.58 0.68 0.78 0.79 0.71 0.70 0.81 0.89 0.92 0.91 0.85 0.85 0.87 0.92 0.94 0.94 0.99 0.99 0.94 0.93 0.92 0.87 0.54 0.07 0.00 0.00 0.00 0.00 0.00 0.00 0.00 0.01 0.16 0.16 0.01 0.00 0.00 0.07 0.41 0.38 0.38 0.51 0.61 0.71 0.80 0.70 0.66 0.62 0.63 0.64 0.65 0.60 0.51 0.52 0.46 0.50 0.61 0.47 0.21

The mean density of states of polymorph F2 at 900 K, per eV and atom, every 0.2 eV from -8 eV, with each ordering's valence top or Fermi level at 0:
0.00 0.00 0.00 0.02 0.12 0.53 0.63 0.58 0.66 0.77 0.80 0.72 0.72 0.81 0.89 0.91 0.91 0.85 0.86 0.88 0.92 0.95 0.95 0.98 0.99 0.94 0.93 0.92 0.85 0.51 0.09 0.00 0.00 0.00 0.00 0.00 0.00 0.00 0.02 0.16 0.15 0.01 0.00 0.02 0.09 0.38 0.37 0.40 0.53 0.62 0.70 0.79 0.70 0.65 0.63 0.63 0.63 0.64 0.59 0.51 0.52 0.46 0.50 0.60

